# Polymorphs under pressure: LaYb2Ge3F19, polymorph F2

DFT here is VASP in r²SCAN+rVV10.

The nominal charges in LaYb2Ge3F19 are La +3, Yb +2, Ge +4 and F -1.

## The polymorphs of LaYb2Ge3F19 under pressure

Pressure favours the denser polymorph, since its free energy rises at a rate equal to its volume. All are counted from F2, which has the lowest free energy at 300 K among those calculated in DFT, though it need not have the lowest static energy. To first order, one that lies ΔF above it and differs in volume by ΔV overtakes it at P = −ΔF/ΔV, where one GPa times one Å³ is 6.2415 meV. The static energy ΔE gives a second estimate, without vibrations or the orderings' entropy.

No new runs are needed for this. A static energy is that of the polymorph's lowest state, as it was relaxed for the ranking in r²SCAN+rVV10 without a U and with spins started parallel, with no spin–orbit coupling, and a volume is the mean over its states by their shares at 300 K. Some moments ended opposed in F3, S25, S28 and S42. The free energies are those of the polymorphs' ranking, which adds the learned potential's harmonic vibrations and the orderings' entropy to DFT's energies. A relaxation settles a volume only roughly, so a ΔV within a chosen 0.5%, here 0.068 Å³/atom, is taken to leave the crossing unresolved.

| polymorph | volume (Å³/atom) | ΔV (Å³/atom) | ΔF at 300 K (meV/atom) | static ΔE (meV/atom) | crossing at 300 K (GPa) | static crossing (GPa) |
| --- | --- | --- | --- | --- | --- | --- |
| F2 | 13.507 | 0.000 | 0.00 | 0.00 | — | — |
| F1 | 13.488 | -0.019 | +0.42 | -0.16 | unresolved | unresolved |
| S31 | 13.635 | +0.128 | +1.98 | +2.65 | none | none |
| S16 | 13.768 | +0.261 | +2.04 | +2.62 | none | none |
| F3 | 13.515 | +0.008 | +3.04 | +2.88 | unresolved | unresolved |
| S25 | 13.583 | +0.076 | +4.11 | +3.93 | none | none |
| S28 | 13.482 | -0.025 | +4.44 | +5.09 | unresolved | unresolved |
| S30 | 13.729 | +0.222 | +5.36 | +6.51 | none | none |
| S42 | 14.458 | +0.951 | +6.36 | +9.61 | none | none |
| S69 | 14.229 | +0.722 | +6.51 | +9.63 | none | none |
| S40 | 14.305 | +0.798 | +6.56 | +9.73 | none | none |
| S78 | 14.203 | +0.696 | +8.16 | +11.01 | none | none |

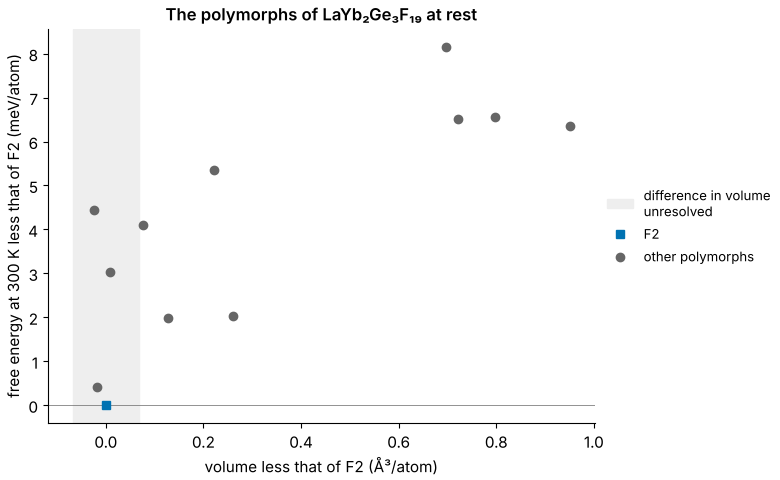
Each polymorph's free energy at 300 K against its static volume, both counted from those of F2. Pressure favours the points to the left.

First order neglects that two polymorphs may compress differently, so it holds only at a pressure that is small beside the bulk modulus. No polymorph that is more than 0.5% denser overtakes F2 at 300 K. Allowing for a volume that is up to 0.068 Å³/atom smaller than calculated, F1, F3 and S28 might overtake F2 too.

### How far to trust it

The thermal terms are the learned potential's and harmonic, which is poor for a polymorph with soft modes, and nothing here measures their error. The volumes are static ones at rest, so thermal expansion is left out. Only polymorphs that were calculated in DFT are compared, so a denser one that is high at rest would be missed, and so would decomposition into other compounds. The first-order comparison has no U, whose effect on that order wasn't calculated.

## Warnings and later runs

These are from the report's output for this calculation, and apply here too.

warning: There is no bulk modulus for F2, so how far first order holds is unknown.
